# The orderings of Hg3Bi5Cl28 on framework F2

The nominal charges in Hg3Bi5Cl28 are Hg +1, Bi +5 and Cl -1. This lists ways in which its elements can be arranged on one framework, each relaxed, atoms and cell together. These energies come from a learned interatomic potential, not from DFT, and are for static structures at zero pressure.

Framework F2 was taken from state S6. In its cell of 36 atoms, Hg and Bi share sites, which gives 56 arrangements. With the shared sites taken as alike it has space group P1, and 1 symmetry operations map the cell on itself. Symmetry leaves 56 distinct ones, and all were relaxed. In 23 the atoms left the framework as they relaxed.

The mean cell, in Å and degrees: a 8.111, b 10.201, c 14.274, α 100.2, β 99.8, γ 113.5
Its other atoms, in fractional coordinates:
Cl 0.365 0.317 0.621
Cl 0.061 0.803 0.374
Cl 0.558 0.068 0.661
Cl 0.968 0.899 0.984
Cl 0.854 0.413 0.353
Cl 0.731 0.465 0.886
Cl 0.053 0.066 0.927
Cl 0.427 0.225 0.160
Cl 0.510 0.139 0.430
Cl 0.800 0.630 0.548
Cl 0.430 0.635 0.942
Cl 0.325 0.539 0.155
Cl 0.305 0.349 0.861
Cl 0.614 0.166 0.952
Cl 0.970 0.379 0.649
Cl 0.579 0.802 0.394
Cl 0.994 0.019 0.641
Cl 0.759 0.841 0.180
Cl 0.376 0.410 0.375
Cl 0.199 0.808 0.773
Cl 0.641 0.735 0.749
Cl 0.971 0.209 0.170
Cl 0.974 0.134 0.404
Cl 0.275 0.662 0.545
Cl 0.005 0.535 0.924
Cl 0.847 0.537 0.143
Cl 0.305 0.880 0.190
Cl 0.537 0.982 0.993
The shared sites:
1 0.123 0.583 0.276
2 0.304 0.573 0.758
3 0.153 0.863 0.590
4 0.188 0.091 0.244
5 0.620 0.550 0.271
6 0.655 0.348 0.600
7 0.654 0.839 0.592
8 0.708 0.062 0.269

Each line gives the elements on the shared sites in that order, the space group before relaxing if it isn't P1, the number of arrangements that symmetry makes the same as this one, the relaxed volume in Å³/atom, and the energy in meV per atom above the lowest state of Hg3Bi5Cl28 that the search found. 

Bi Hg Bi Hg Bi Bi Hg Bi, ×1, 28.42, +22.9
Bi Bi Hg Hg Bi Bi Bi Hg, ×1, 27.83, +24.1, left the framework
Hg Bi Bi Hg Bi Bi Bi Hg, ×1, 29.85, +48.5, left the framework
Bi Bi Bi Hg Hg Hg Bi Bi, ×1, 29.23, +31.7
Bi Hg Bi Hg Bi Hg Bi Bi, ×1, 28.73, +17.3
Bi Bi Bi Hg Hg Bi Hg Bi, ×1, 28.68, +33.8
Hg Bi Bi Bi Bi Bi Hg Hg, ×1, 29.17, +19.9
Hg Hg Hg Bi Bi Bi Bi Bi, ×1, 28.56, +23.6, left the framework
Bi Bi Bi Bi Hg Hg Hg Bi, ×1, 28.32, +11.6
Bi Bi Hg Bi Bi Bi Hg Hg, ×1, 27.98, +18.9
Hg Bi Bi Bi Bi Hg Bi Hg, ×1, 29.35, +22.5, left the framework
Hg Bi Hg Bi Hg Bi Bi Bi, ×1, 29.66, +21.0, left the framework
Bi Hg Bi Bi Bi Hg Hg Bi, ×1, 27.90, +11.8, left the framework
Bi Bi Hg Bi Bi Hg Bi Hg, ×1, 28.13, +21.3
Bi Hg Bi Bi Bi Bi Hg Hg, ×1, 28.25, +25.8
Bi Bi Bi Bi Hg Hg Bi Hg, ×1, 28.80, +27.9
Bi Bi Hg Bi Bi Hg Hg Bi, ×1, 28.22, +0.6
Hg Hg Bi Bi Hg Bi Bi Bi, ×1, 29.80, +24.9, left the framework
Bi Hg Bi Bi Bi Hg Bi Hg, ×1, 27.75, +32.5
Bi Bi Bi Bi Hg Bi Hg Hg, ×1, 28.72, +29.7, left the framework
Bi Hg Hg Bi Hg Bi Bi Bi, ×1, 28.34, +28.4, left the framework
Hg Bi Bi Bi Bi Hg Hg Bi, ×1, 27.69, +19.0
Hg Bi Bi Hg Bi Bi Hg Bi, ×1, 28.77, +27.9
Bi Bi Hg Hg Bi Bi Hg Bi, ×1, 27.82, +21.5
Bi Hg Bi Hg Bi Bi Bi Hg, ×1, 28.93, +19.4, left the framework
Bi Bi Bi Hg Hg Bi Bi Hg, ×1, 30.23, +32.1, left the framework
Hg Bi Bi Hg Bi Hg Bi Bi, ×1, 29.27, +22.8, left the framework
Bi Bi Hg Hg Bi Hg Bi Bi, ×1, 28.06, +14.6
Hg Bi Bi Bi Hg Bi Bi Hg, ×1, 30.41, +27.5, left the framework
Bi Hg Bi Bi Hg Bi Hg Bi, ×1, 28.18, +34.1
Hg Bi Hg Bi Bi Hg Bi Bi, ×1, 28.14, +16.3
Bi Bi Hg Bi Hg Bi Bi Hg, ×1, 28.57, +39.0
Bi Hg Hg Bi Bi Bi Bi Hg, ×1, 28.55, +26.5, left the framework
Bi Hg Bi Bi Hg Hg Bi Bi, ×1, 29.07, +18.1
Hg Bi Hg Bi Bi Bi Hg Bi, ×1, 28.30, +22.5
Hg Hg Bi Bi Bi Bi Bi Hg, ×1, 30.13, +28.9, left the framework
Bi Hg Bi Hg Hg Bi Bi Bi, ×1, 29.13, +19.4, left the framework
Bi Bi Bi Hg Bi Hg Hg Bi, ×1, 28.25, +13.1
Hg Bi Hg Hg Bi Bi Bi Bi, ×1, 28.86, +28.3, left the framework
Bi Bi Bi Hg Bi Hg Bi Hg, ×1, 29.79, +13.7
Hg Bi Bi Hg Hg Bi Bi Bi, ×1, 29.80, +35.7
Bi Bi Hg Hg Hg Bi Bi Bi, ×1, 29.21, +30.3
Bi Bi Bi Hg Bi Bi Hg Hg, ×1, 28.89, +21.8, left the framework
Bi Hg Hg Hg Bi Bi Bi Bi, ×1, 28.18, +23.4, left the framework
Hg Hg Bi Hg Bi Bi Bi Bi, ×1, 29.41, +19.4, left the framework
Hg Hg Bi Bi Bi Hg Bi Bi, ×1, 29.25, +24.5
Bi Bi Hg Bi Hg Bi Hg Bi, ×1, 28.50, +20.8
Bi Hg Bi Bi Hg Bi Bi Hg, ×1, 29.58, +34.5, left the framework
Bi Bi Bi Bi Bi Hg Hg Hg, ×1, 27.73, +19.3
Hg Bi Bi Bi Hg Bi Hg Bi, ×1, 29.19, +20.3
Bi Hg Hg Bi Bi Hg Bi Bi, ×1, 27.90, +10.1
Hg Hg Bi Bi Bi Bi Hg Bi, ×1, 28.96, +30.3
Bi Bi Hg Bi Hg Hg Bi Bi, ×1, 28.43, +11.7
Hg Bi Hg Bi Bi Bi Bi Hg, ×1, 29.61, +30.7, left the framework
Hg Bi Bi Bi Hg Hg Bi Bi, ×1, 29.61, +14.8
Bi Hg Hg Bi Bi Bi Hg Bi, ×1, 29.52, +15.7, left the framework

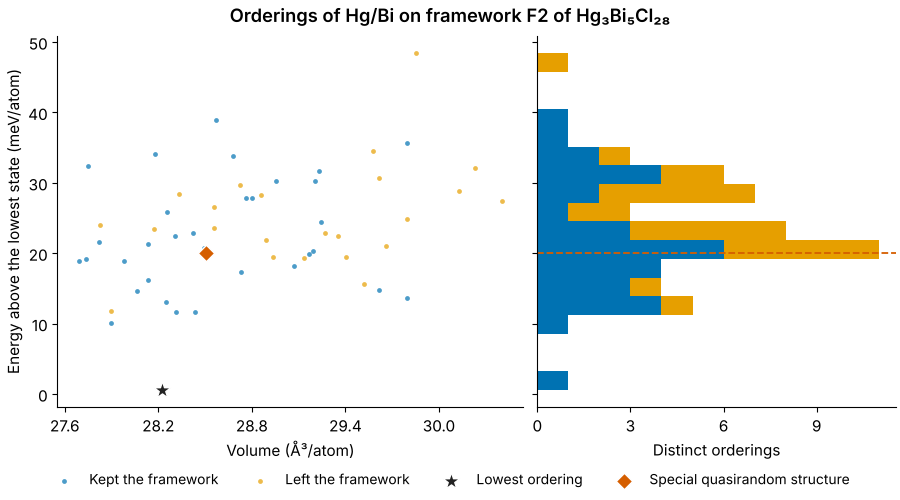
The 56 distinct orderings of Hg/Bi in the 36-atom cell of framework F2 lie from +0.6 to +48.5 meV/atom once relaxed. The special quasirandom structure lies at +20.1. The mean over all arrangements is +23.3. In 23 the atoms left the framework.
